# Raman spectra of a single crystal: Cr2Se2O7, polymorph S1

The nominal charges in Cr2Se2O7 are Cr +3, Se +4 and O -2.

The modes are from r²SCAN+rVV10 with a Hubbard U of 3.59 eV on Cr, and the response to a field from HSE06, in our DFT code. The log of the vibrations tells of the spins and the U.

A single crystal shows a mode's Raman tensor entry by entry. With the laser polarised along i and the analyser along j, a line's area goes as the square of the entry ij, summed over a degenerate mode's partners, times (ν₀ − ν)⁴ (n + 1)/ν, as in a powder. The tensors are those calculated for the Raman spectrum, in the Cartesian axes of the relaxed cell, and are printed in its log.

The largest area is that of the mode at 849 cm⁻¹ (Ag) in the geometry zz, where the squared entry is 25.8855 Å⁴/amu. With that as 100, at 532 nm and 300 K, the areas are:

| cm⁻¹ | Symmetry | xx | yy | zz | yz | xz | xy |
| --- | --- | --- | --- | --- | --- | --- | --- |
| 92.3 | Ag | 0.1 | 0.2 | 25.8 | 1.2 | 3.0 | 6.2 |
| 107.0 | Ag | 0.4 | 1.2 | 0.1 | 2.0 | 0.7 | 1.7 |
| 120.0 | Ag | 0.1 | 0.1 | 0.0 | 4.7 | 0.2 | 0.2 |
| 141.0 | Ag | 1.5 | 10.3 | 0.3 | 0.2 | 0.0 | 2.8 |
| 159.7 | Ag | 0.0 | 7.6 | 1.0 | 3.3 | 0.0 | 0.1 |
| 170.4 | Ag | 5.0 | 11.3 | 6.3 | 4.2 | 0.1 | 0.0 |
| 180.3 | Ag | 0.4 | 5.2 | 0.3 | 0.4 | 0.0 | 3.1 |
| 192.1 | Ag | 1.2 | 1.4 | 0.6 | 6.2 | 1.2 | 0.1 |
| 207.5 | Ag | 3.7 | 3.0 | 6.5 | 0.0 | 0.9 | 0.3 |
| 223.9 | Ag | 0.0 | 2.2 | 0.3 | 1.3 | 0.4 | 3.3 |
| 256.4 | Ag | 0.4 | 0.3 | 3.5 | 0.7 | 0.1 | 0.0 |
| 285.2 | Ag | 0.4 | 2.6 | 0.3 | 0.0 | 0.1 | 0.1 |
| 293.4 | Ag | 1.4 | 0.6 | 0.3 | 0.0 | 1.7 | 0.0 |
| 320.2 | Ag | 0.1 | 0.6 | 1.8 | 0.3 | 0.2 | 0.9 |
| 325.8 | Ag | 0.5 | 0.2 | 0.6 | 1.8 | 2.7 | 0.3 |
| 340.1 | Ag | 4.3 | 23.9 | 19.7 | 0.4 | 0.5 | 0.3 |
| 354.9 | Ag | 0.0 | 0.5 | 2.6 | 0.1 | 1.2 | 0.4 |
| 381.0 | Ag | 0.7 | 4.5 | 0.3 | 0.4 | 0.0 | 0.6 |
| 409.7 | Ag | 0.0 | 4.1 | 7.9 | 0.1 | 0.0 | 0.2 |
| 428.3 | Ag | 10.2 | 3.2 | 4.0 | 0.0 | 5.3 | 0.3 |
| 470.6 | Ag | 6.3 | 3.1 | 4.5 | 0.7 | 0.6 | 0.1 |
| 492.6 | Ag | 0.0 | 0.1 | 5.2 | 5.3 | 8.9 | 5.0 |
| 520.4 | Ag | 1.8 | 0.9 | 0.2 | 0.3 | 6.1 | 2.1 |
| 539.4 | Ag | 12.0 | 9.2 | 18.2 | 2.6 | 0.0 | 0.4 |
| 568.5 | Ag | 11.9 | 7.1 | 5.0 | 0.8 | 1.6 | 0.5 |
| 570.6 | Ag | 0.1 | 0.0 | 13.2 | 2.4 | 3.2 | 0.0 |
| 623.8 | Ag | 0.6 | 11.3 | 0.3 | 0.1 | 0.3 | 0.1 |
| 643.5 | Ag | 0.1 | 4.2 | 8.9 | 21.1 | 0.0 | 0.0 |
| 691.0 | Ag | 2.3 | 0.1 | 8.1 | 1.2 | 9.4 | 0.3 |
| 726.9 | Ag | 2.8 | 0.2 | 19.9 | 0.1 | 12.1 | 1.4 |
| 772.8 | Ag | 12.3 | 6.3 | 19.1 | 0.4 | 0.2 | 6.4 |
| 838.9 | Ag | 0.6 | 64.9 | 0.2 | 0.2 | 6.6 | 1.5 |
| 848.6 | Ag | 58.6 | 49.0 | 100.0 | 0.0 | 0.4 | 0.1 |

The Raman tensors are static ones, which hold for a laser well below the crystal's electronic transitions. On its k-mesh, r²SCAN+rVV10+U gives a gap of 3.06 eV and a smallest direct gap of 3.14 eV. The HSE06 run for the field gives a gap of 3.96 eV on its own mesh. The laser's 2.33 eV is 0.73 eV below the smallest calculated gap, where the approach to resonance can already strengthen some lines more than others.

These gaps are only a guide to where absorption starts, since semilocal functionals tend to make gaps too small, a k-mesh can miss the band edges, and excitons are left out. The modes' frequencies and symmetries don't depend on the laser, but the strengths are those of scattering far from resonance, and a spectrum measured with this laser may have different ones.

A band gap doesn't give the energies of any transitions within the d shell of Cr, which can lie below it. One near the laser's energy could change the lines' strengths.

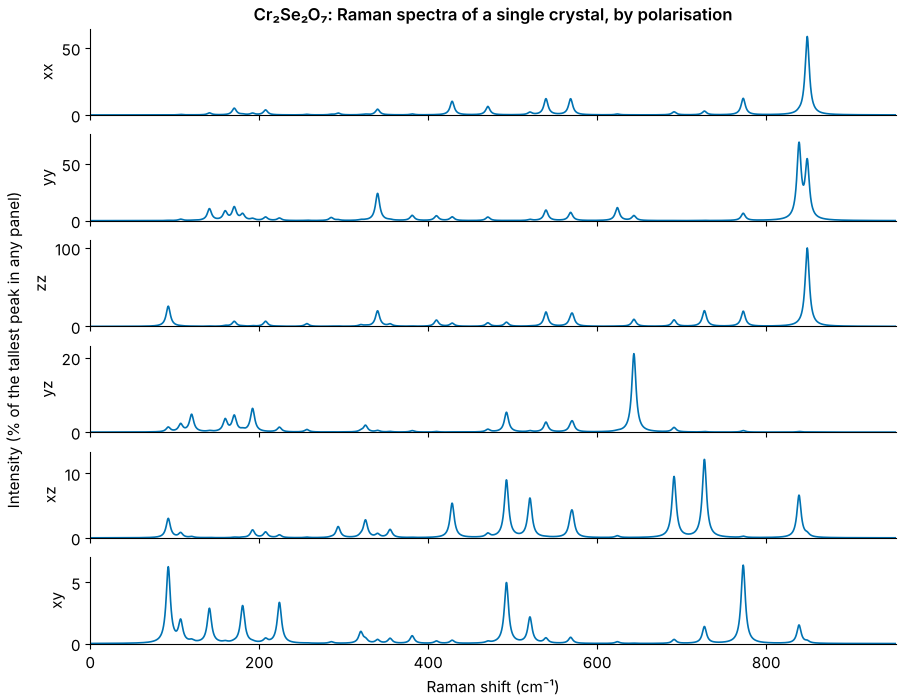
The Raman spectra of a single crystal of polymorph S1 of Cr2Se2O7 at 532 nm and 300 K, with resonance left out. Each panel's two letters are the Cartesian axes along which the incoming and the scattered light are polarised, and each has its own scale. Lines are drawn 6 cm⁻¹ wide.
